# Adsorption of small molecules: Os5Pd3, polymorph S2

Os5Pd3 is treated as an alloy, with no charges.

## Set-up

The slabs are cut from polymorph S2, as DFT relaxed it. Its indices are those of the surface energies.

The adsorption energy is E = E_both − E_slab − E_molecule, which is negative where the molecule binds. It bears on how the crystal takes to air, and on its use as a sensor or a catalyst.

The face is (0 0 −1), on its best cut. It is the upper side of the (001) slab, whose other side differs and isn't searched. It is in a slab of 144 atoms whose surface cell is 8.20 by 8.20 Å at 120.0°, with one molecule in it. The sites are searched in PET-MAD, an open machine-learned potential trained on r²SCAN, with the D3 dispersion correction added. D3 alone treats Pd as Ag and Os as Au. In each try the molecule is turned at random, lowered at a random place until it touches, and relaxed together with 18 of the slab's atoms. Those over 4 Å under the top are held. Water is also started split, as OH and H. A molecule counts as split if its own bonds have changed. After each try the molecule is taken away and the face relaxed again. If that lies over 0.05 eV under the clean face, the molecule has also set off a change of the face, and E_slab is the changed face's energy. A try doesn't count if it gains over 6 eV, if it only swaps an H with the slab, or if the molecule or a piece of it ends over 4.5 Å from the slab.

## The search

PET-MAD returned −1326.7340 eV for the clean slab, and the following for the molecules alone.

| Molecule | Energy (eV) | Bonds (Å) |
| --- | --- | --- |
| H₂O | −15.3019 | O–H 0.96, O–H 0.96 |
| CO₂ | −24.7570 | C–O 1.16, C–O 1.16 |
| CO | −16.0395 | O–C 1.13 |
| NH₃ | −20.7768 | N–H 1.01, N–H 1.01, N–H 1.01 |

### H₂O

The contacts are the shortest distance from each of the molecule's elements to the slab, and name the molecule's atom first. The height is its mean above the face's outermost atom.

| Started | Ended | Energy (eV) | E_slab (eV) | Adsorption energy (eV) | Its bonds (Å) | Closest contacts (Å) | Height (Å) | Face's largest move (Å) | Counts |
| --- | --- | --- | --- | --- | --- | --- | --- | --- | --- |
| whole | whole | −1342.6159 | −1326.7340 | −0.580 | O–H 0.97, O–H 0.97 | O–Pd 2.33, H–Pd 2.61 | 2.30 | 0.06 | yes |
| whole | whole | −1342.6139 | −1326.7340 | −0.578 | O–H 0.97, O–H 0.97 | O–Pd 2.34, H–Pd 2.62 | 2.32 | 0.03 | yes |
| whole | whole | −1342.6054 | −1326.7340 | −0.569 | O–H 0.97, O–H 0.97 | O–Pd 2.34, H–Pd 2.61 | 2.30 | 0.03 | yes |
| whole | whole | −1342.6039 | −1326.7340 | −0.568 | O–H 0.97, O–H 0.97 | O–Pd 2.34, H–Pd 2.63 | 2.33 | 0.07 | yes |
| whole | whole | −1342.6024 | −1326.7340 | −0.566 | O–H 0.97, O–H 0.97 | O–Pd 2.34, H–Pd 2.61 | 2.32 | 0.06 | yes |
| whole | whole | −1342.6008 | −1326.7340 | −0.565 | O–H 0.97, O–H 0.97 | O–Pd 2.33, H–Pd 2.63 | 2.34 | 0.05 | yes |
| whole | whole | −1342.5985 | −1326.7340 | −0.563 | O–H 0.97, O–H 0.97 | O–Pd 2.33, H–Pd 2.61 | 2.30 | 0.08 | yes |
| split | split | −1342.3335 | −1326.7340 | −0.298 | O–H 0.97 | H–Pd 1.79, O–Pd 2.10 | 1.46 | 0.12 | yes |
| split | split | −1342.3334 | −1326.7340 | −0.297 | O–H 0.97 | H–Pd 1.78, O–Pd 2.09 | 1.46 | 0.10 | yes |
| split | split | −1342.3292 | −1326.7340 | −0.293 | O–H 0.96 | H–Pd 1.80, O–Pd 2.13 | 1.48 | 0.08 | yes |
| split | split | −1342.2765 | −1326.7340 | −0.241 | O–H 0.96 | H–Pd 1.79, O–Pd 2.13 | 1.49 | 0.08 | yes |
| split | split | −1342.2365 | −1326.7340 | −0.201 | O–H 0.96 | H–Pd 1.78, O–Pd 2.07 | 1.50 | 0.10 | yes |
| split | split | −1342.2357 | −1326.7340 | −0.200 | O–H 0.96 | H–Pd 1.79, O–Pd 2.08 | 1.50 | 0.09 | yes |
| split | split | −1342.2324 | −1326.7340 | −0.196 | O–H 0.96 | H–Pd 1.79, O–Pd 2.08 | 1.49 | 0.09 | yes |

### CO₂

| Started | Ended | Energy (eV) | E_slab (eV) | Adsorption energy (eV) | Its bonds (Å) | Closest contacts (Å) | Height (Å) | Face's largest move (Å) | Counts |
| --- | --- | --- | --- | --- | --- | --- | --- | --- | --- |
| whole | whole | −1352.0361 | −1326.7340 | −0.545 | C–O 1.16, C–O 1.16 | O–Pd 2.85, C–Pd 3.18 | 2.87 | 0.02 | yes |
| whole | whole | −1352.0247 | −1326.7340 | −0.534 | C–O 1.16, C–O 1.16 | O–Pd 2.87, C–Pd 3.12 | 2.89 | 0.01 | yes |
| whole | whole | −1352.0183 | −1326.7340 | −0.527 | C–O 1.16, C–O 1.16 | O–Pd 2.88, C–Pd 3.29 | 2.95 | 0.02 | yes |
| whole | whole | −1352.0175 | −1326.7340 | −0.527 | C–O 1.16, C–O 1.16 | O–Pd 2.87, C–Pd 3.07 | 2.88 | 0.02 | yes |
| whole | whole | −1352.0172 | −1326.7340 | −0.526 | C–O 1.16, C–O 1.16 | O–Pd 2.82, C–Pd 3.17 | 2.90 | 0.04 | yes |
| whole | whole | −1352.0149 | −1326.7340 | −0.524 | C–O 1.16, C–O 1.16 | O–Pd 2.98, C–Pd 3.22 | 2.90 | 0.02 | yes |
| whole | whole | −1351.9990 | −1326.7340 | −0.508 | C–O 1.16, C–O 1.16 | C–Pd 2.99, O–Pd 3.15 | 2.92 | 0.02 | yes |

### CO

| Started | Ended | Energy (eV) | E_slab (eV) | Adsorption energy (eV) | Its bonds (Å) | Closest contacts (Å) | Height (Å) | Face's largest move (Å) | Counts |
| --- | --- | --- | --- | --- | --- | --- | --- | --- | --- |
| whole | whole | −1345.0345 | −1326.7340 | −2.261 | O–C 1.17 | C–Pd 2.05, O–Pd 2.93 | 1.87 | 0.06 | yes |
| whole | whole | −1345.0331 | −1326.7340 | −2.260 | O–C 1.18 | C–Pd 2.05, O–Pd 2.93 | 1.87 | 0.07 | yes |
| whole | whole | −1345.0315 | −1326.7340 | −2.258 | O–C 1.17 | C–Pd 2.05, O–Pd 2.93 | 1.86 | 0.07 | yes |
| whole | whole | −1345.0288 | −1326.7340 | −2.255 | O–C 1.18 | C–Pd 2.05, O–Pd 2.93 | 1.86 | 0.07 | yes |
| whole | whole | −1345.0278 | −1326.7340 | −2.254 | O–C 1.18 | C–Pd 2.05, O–Pd 2.93 | 1.86 | 0.08 | yes |
| whole | whole | −1344.8919 | −1326.7340 | −2.118 | O–C 1.17 | C–Pd 1.98, O–Pd 2.92 | 1.99 | 0.07 | yes |
| whole | whole | −1343.3852 | −1326.7340 | −0.612 | O–C 1.12 | C–Pd 2.36, O–Pd 3.25 | 2.67 | 0.29 | yes, though still falling |

### NH₃

| Started | Ended | Energy (eV) | E_slab (eV) | Adsorption energy (eV) | Its bonds (Å) | Closest contacts (Å) | Height (Å) | Face's largest move (Å) | Counts |
| --- | --- | --- | --- | --- | --- | --- | --- | --- | --- |
| whole | whole | −1348.6138 | −1326.7340 | −1.103 | N–H 1.01, N–H 1.01, N–H 1.01 | N–Pd 2.13, H–Pd 2.63 | 2.37 | 0.03 | yes |
| whole | whole | −1348.6134 | −1326.7340 | −1.103 | N–H 1.01, N–H 1.01, N–H 1.01 | N–Pd 2.13, H–Pd 2.63 | 2.37 | 0.04 | yes |
| whole | whole | −1348.6119 | −1326.7340 | −1.101 | N–H 1.01, N–H 1.01, N–H 1.01 | N–Pd 2.13, H–Pd 2.63 | 2.37 | 0.07 | yes |
| whole | whole | −1348.6102 | −1326.7340 | −1.099 | N–H 1.01, N–H 1.01, N–H 1.01 | N–Pd 2.13, H–Pd 2.63 | 2.37 | 0.07 | yes |
| whole | whole | −1348.6017 | −1326.7340 | −1.091 | N–H 1.01, N–H 1.01, N–H 1.01 | N–Pd 2.13, H–Pd 2.63 | 2.37 | 0.10 | yes |
| whole | whole | −1348.5965 | −1326.7340 | −1.086 | N–H 1.01, N–H 1.01, N–H 1.01 | N–Pd 2.13, H–Pd 2.63 | 2.37 | 0.08 | yes |
| whole | whole | −1348.5922 | −1326.7340 | −1.081 | N–H 1.01, N–H 1.01, N–H 1.01 | N–Pd 2.13, H–Pd 2.62 | 2.37 | 0.13 | yes |

For the most strongly bound try, CO, E = −1345.0345 − (−1326.7340) − (−16.0395) = −2.261 eV. The whole search took 11 minutes on a machine with 60 CPU cores.

## Result

| Molecule | PET-MAD (eV) | Closest contacts (Å) |
| --- | --- | --- |
| CO | −2.26 | C–Pd 2.05, O–Pd 2.93 |
| NH₃ | −1.10 | N–Pd 2.13, H–Pd 2.63 |
| H₂O | −0.58 | O–Pd 2.33, H–Pd 2.61 |
| CO₂ | −0.55 | O–Pd 2.85, C–Pd 3.18 |
| H₂O, split | −0.30 | H–Pd 1.79, O–Pd 2.10 |

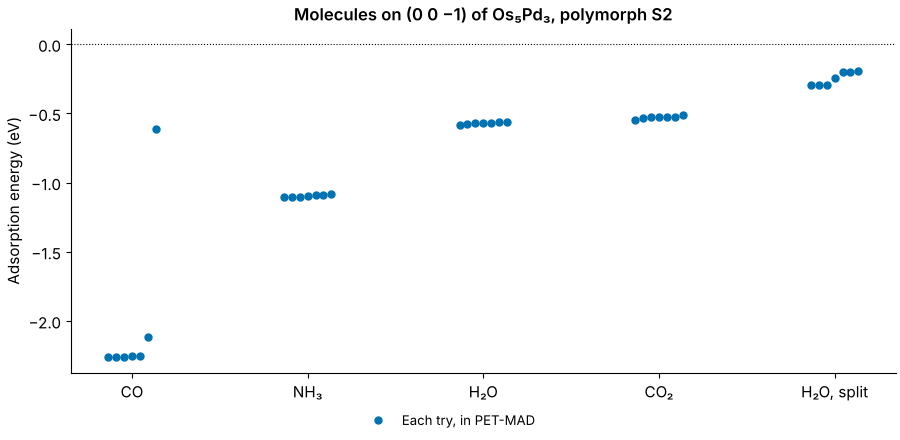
The adsorption energy at the end of each try that counts. Below zero the molecule is bound.

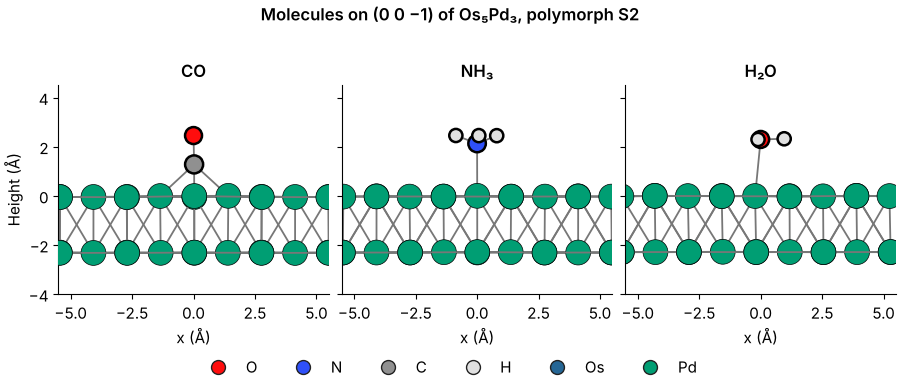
The geometries of the most strongly bound molecules in PET-MAD, seen along y, with a slice of the slab 7.2 Å deep. The molecule's atoms have heavy outlines and are drawn in front, and heights are from the face's outermost atom, which can lie outside the slice.

## Limits

These are static energies at 0 K for one molecule in each cell, with no zero-point energy or entropy. No barrier to splitting was calculated, and a search from random starts can miss the lowest site. Molecules with a spin, such as O₂, were left out, as PET-MAD has none. CO₂ was only started straight, and its lowest try stayed nearly so. Bent and bonded to the face, it might bind far more strongly. Spin–orbit coupling is left out, though it is strong in Os. No try has a value in DFT, so these have no error bar.

## Warnings and later runs

These are from the report's output for this calculation, and apply here too.

PET-MAD usually overbinds CO₂. On other faces, DFT bound it more weakly in 95% of 257 checks, by a median of 0.15 eV, or 28%.
